# Raman spectra of a single crystal: AlAg10B5Se6S8, polymorph F1

The nominal charges in AlAg10B5Se6S8 are Al +3, Ag +1, B +3, Se -2 and S -2.

## Ordering F1-1 (P1)

It stands for 94% of the polymorph at 300 K. Its modes are its own, so what follows isn't averaged with other orderings.

The modes are from r²SCAN+rVV10, and the response to a field from r²SCAN, in our DFT code.

A single crystal shows a mode's Raman tensor entry by entry. With the laser polarised along i and the analyser along j, a line's area goes as the square of the entry ij, summed over a degenerate mode's partners, times (ν₀ − ν)⁴ (n + 1)/ν, as in a powder. The tensors are those calculated for the Raman spectrum, in the Cartesian axes of the relaxed cell, and are printed in its log.

The largest area is that of the mode at 18 cm⁻¹ (A) in the geometry yz, where the squared entry is 0.4963 Å⁴/amu. With that as 100, at 532 nm and 300 K, the areas are:

| cm⁻¹ | Symmetry | xx | yy | zz | yz | xz | xy |
| --- | --- | --- | --- | --- | --- | --- | --- |
| 17.6 | A | 38.8 | 6.1 | 17.1 | 100.0 | 0.8 | 19.8 |
| 23.0 | A | 44.7 | 12.0 | 0.0 | 26.7 | 2.2 | 0.2 |
| 27.7 | A | 10.6 | 9.4 | 15.0 | 0.4 | 0.5 | 2.5 |
| 31.7 | A | 0.3 | 4.9 | 1.1 | 0.4 | 0.4 | 0.3 |
| 32.5 | A | 0.1 | 50.4 | 39.8 | 0.0 | 18.0 | 0.0 |
| 36.0 | A | 8.7 | 1.3 | 1.1 | 7.6 | 0.1 | 27.9 |
| 37.7 | A | 46.8 | 1.2 | 6.8 | 2.2 | 2.0 | 7.9 |
| 42.2 | A | 0.3 | 0.0 | 19.1 | 2.1 | 0.4 | 4.4 |
| 43.5 | A | 0.7 | 2.2 | 0.6 | 0.0 | 0.3 | 0.4 |
| 44.8 | A | 0.0 | 14.6 | 2.5 | 0.4 | 2.8 | 0.8 |
| 46.0 | A | 11.3 | 2.8 | 1.1 | 0.3 | 2.3 | 6.5 |
| 50.8 | A | 1.7 | 5.6 | 0.0 | 12.8 | 1.1 | 1.4 |
| 54.0 | A | 1.9 | 0.3 | 5.0 | 2.2 | 0.1 | 1.6 |
| 55.4 | A | 0.0 | 5.1 | 9.8 | 0.8 | 0.4 | 0.1 |
| 55.9 | A | 1.6 | 0.5 | 6.4 | 0.0 | 0.0 | 0.0 |
| 58.9 | A | 0.4 | 3.4 | 41.1 | 0.0 | 2.0 | 2.3 |
| 61.3 | A | 2.9 | 5.3 | 7.9 | 0.0 | 8.1 | 0.1 |
| 62.9 | A | 0.6 | 0.0 | 0.8 | 0.2 | 1.5 | 1.5 |
| 66.1 | A | 3.7 | 0.7 | 0.8 | 1.1 | 2.0 | 0.2 |
| 69.0 | A | 1.3 | 0.0 | 0.7 | 1.3 | 2.9 | 0.1 |
| 72.6 | A | 0.0 | 0.1 | 0.1 | 0.0 | 0.3 | 1.2 |
| 76.9 | A | 1.8 | 2.8 | 7.7 | 0.5 | 0.2 | 0.7 |
| 81.1 | A | 8.0 | 0.3 | 0.2 | 4.0 | 0.3 | 2.4 |
| 83.3 | A | 3.5 | 0.5 | 13.8 | 0.6 | 0.1 | 0.1 |
| 89.6 | A | 1.6 | 0.1 | 0.3 | 1.7 | 0.6 | 0.2 |
| 91.2 | A | 2.7 | 4.8 | 9.1 | 0.0 | 0.2 | 0.6 |
| 96.6 | A | 7.6 | 3.6 | 4.8 | 0.2 | 3.7 | 0.3 |
| 100.7 | A | 0.3 | 1.5 | 13.5 | 0.0 | 0.7 | 0.0 |
| 102.2 | A | 1.4 | 0.8 | 6.2 | 5.1 | 2.7 | 0.2 |
| 109.5 | A | 0.3 | 4.9 | 7.5 | 0.0 | 0.0 | 0.0 |
| 111.6 | A | 2.9 | 5.0 | 10.5 | 0.4 | 0.6 | 2.6 |
| 115.3 | A | 0.3 | 0.1 | 0.5 | 0.0 | 1.0 | 3.9 |
| 127.0 | A | 36.6 | 15.5 | 3.6 | 0.1 | 0.5 | 1.2 |
| 127.3 | A | 4.0 | 9.2 | 0.0 | 0.6 | 0.1 | 0.4 |
| 129.6 | A | 0.0 | 0.4 | 1.8 | 0.3 | 0.9 | 3.2 |
| 135.9 | A | 0.1 | 8.1 | 26.5 | 8.5 | 4.1 | 0.2 |
| 136.4 | A | 10.2 | 0.4 | 12.5 | 1.5 | 3.5 | 0.8 |
| 142.2 | A | 0.1 | 1.3 | 0.9 | 0.0 | 0.0 | 0.8 |
| 146.4 | A | 10.8 | 0.1 | 9.6 | 0.1 | 2.4 | 0.3 |
| 151.7 | A | 0.0 | 0.5 | 0.5 | 1.0 | 1.7 | 0.1 |
| 154.7 | A | 0.6 | 6.4 | 0.0 | 3.4 | 0.0 | 0.7 |
| 160.5 | A | 0.4 | 1.5 | 2.9 | 2.3 | 1.7 | 1.0 |
| 163.7 | A | 0.9 | 3.8 | 5.9 | 0.3 | 2.7 | 0.1 |
| 165.6 | A | 9.2 | 6.3 | 2.4 | 2.6 | 0.0 | 1.0 |
| 171.3 | A | 3.6 | 1.7 | 1.2 | 0.3 | 0.1 | 1.2 |
| 177.5 | A | 1.3 | 0.0 | 2.9 | 0.2 | 0.3 | 0.0 |
| 180.2 | A | 4.6 | 1.9 | 1.5 | 0.2 | 1.0 | 0.2 |
| 182.1 | A | 0.1 | 10.4 | 1.3 | 0.1 | 1.0 | 0.0 |
| 189.7 | A | 0.0 | 2.9 | 0.1 | 0.0 | 0.4 | 0.3 |
| 194.9 | A | 3.8 | 2.3 | 0.0 | 0.4 | 1.5 | 2.2 |
| 199.2 | A | 0.0 | 2.5 | 2.9 | 0.0 | 0.2 | 0.3 |
| 200.0 | A | 0.1 | 3.1 | 5.8 | 0.8 | 2.4 | 0.5 |
| 212.7 | A | 0.2 | 10.3 | 1.5 | 0.1 | 0.2 | 0.4 |
| 216.0 | A | 0.3 | 0.0 | 0.0 | 0.4 | 1.3 | 0.9 |
| 221.7 | A | 8.2 | 1.6 | 0.0 | 0.0 | 2.0 | 1.5 |
| 234.4 | A | 0.0 | 1.9 | 5.7 | 1.1 | 0.9 | 1.5 |
| 236.6 | A | 4.3 | 14.2 | 5.1 | 0.1 | 0.6 | 0.0 |
| 245.6 | A | 0.7 | 0.2 | 1.4 | 0.5 | 1.3 | 1.1 |
| 255.1 | A | 0.2 | 5.3 | 1.0 | 1.3 | 0.8 | 0.0 |
| 265.5 | A | 4.2 | 2.3 | 1.8 | 0.0 | 0.3 | 0.1 |
| 276.4 | A | 23.1 | 2.3 | 18.8 | 0.2 | 0.0 | 3.0 |
| 285.0 | A | 3.7 | 2.5 | 5.0 | 0.1 | 0.0 | 0.1 |
| 316.7 | A | 0.1 | 0.5 | 3.3 | 0.9 | 0.0 | 0.0 |
| 326.8 | A | 0.0 | 0.6 | 3.6 | 0.0 | 0.3 | 1.2 |
| 333.2 | A | 2.0 | 0.0 | 0.1 | 0.9 | 0.1 | 0.0 |
| 338.5 | A | 0.0 | 2.0 | 13.9 | 0.0 | 0.3 | 0.3 |
| 349.8 | A | 1.3 | 0.5 | 11.4 | 0.0 | 0.3 | 5.7 |
| 358.1 | A | 0.1 | 8.2 | 8.4 | 1.1 | 0.3 | 0.5 |
| 374.2 | A | 5.9 | 1.7 | 1.7 | 0.6 | 0.0 | 3.7 |
| 378.4 | A | 1.5 | 0.1 | 0.1 | 0.0 | 1.4 | 0.5 |
| 401.8 | A | 2.1 | 1.9 | 1.9 | 0.3 | 0.0 | 0.0 |
| 404.8 | A | 3.6 | 2.8 | 7.7 | 0.2 | 0.8 | 0.1 |
| 407.4 | A | 15.5 | 10.5 | 6.9 | 0.7 | 1.3 | 0.7 |
| 454.6 | A | 1.7 | 1.0 | 0.3 | 0.0 | 0.3 | 0.0 |
| 481.5 | A | 7.8 | 5.1 | 2.8 | 0.0 | 0.0 | 0.5 |
| 590.8 | A | 5.8 | 4.2 | 16.9 | 0.0 | 1.3 | 0.5 |
| 619.6 | A | 0.1 | 0.4 | 0.2 | 0.1 | 0.1 | 0.0 |
| 633.1 | A | 0.1 | 0.0 | 0.0 | 0.5 | 0.4 | 0.1 |
| 637.1 | A | 14.3 | 2.6 | 17.4 | 0.0 | 3.0 | 0.9 |
| 686.6 | A | 1.2 | 0.1 | 3.7 | 0.1 | 0.1 | 0.0 |
| 721.5 | A | 7.1 | 2.7 | 0.3 | 1.4 | 0.6 | 0.0 |
| 724.9 | A | 0.4 | 2.8 | 0.5 | 1.1 | 0.0 | 0.0 |
| 804.0 | A | 0.2 | 2.1 | 1.4 | 0.3 | 0.6 | 0.1 |
| 860.5 | A | 0.3 | 0.1 | 2.6 | 0.1 | 0.1 | 0.2 |
| 866.8 | A | 0.4 | 1.5 | 0.9 | 0.1 | 0.2 | 0.4 |
| 932.6 | A | 2.0 | 0.1 | 0.2 | 0.2 | 0.1 | 0.0 |
| 944.2 | A | 0.1 | 3.4 | 6.1 | 0.0 | 0.0 | 0.1 |

The polar modes' values are for transverse waves, and a geometry that makes a longitudinal or an oblique wave would shift them.

The Raman tensors are static ones, which hold for a laser well below the crystal's electronic transitions. On its k-mesh, r²SCAN+rVV10 gives a gap of 1.24 eV and a smallest direct gap of 1.36 eV. The r²SCAN run for the field gives a gap of 1.27 eV on its own mesh. The laser's 2.33 eV is above every gap calculated here, so the crystal is likely to absorb the light and scatter it resonantly.

These gaps are only a guide to where absorption starts, since semilocal functionals tend to make gaps too small, a k-mesh can miss the band edges, and excitons are left out. The modes' frequencies and symmetries don't depend on the laser, but the strengths are those of scattering far from resonance, and a spectrum measured with this laser may have different ones.

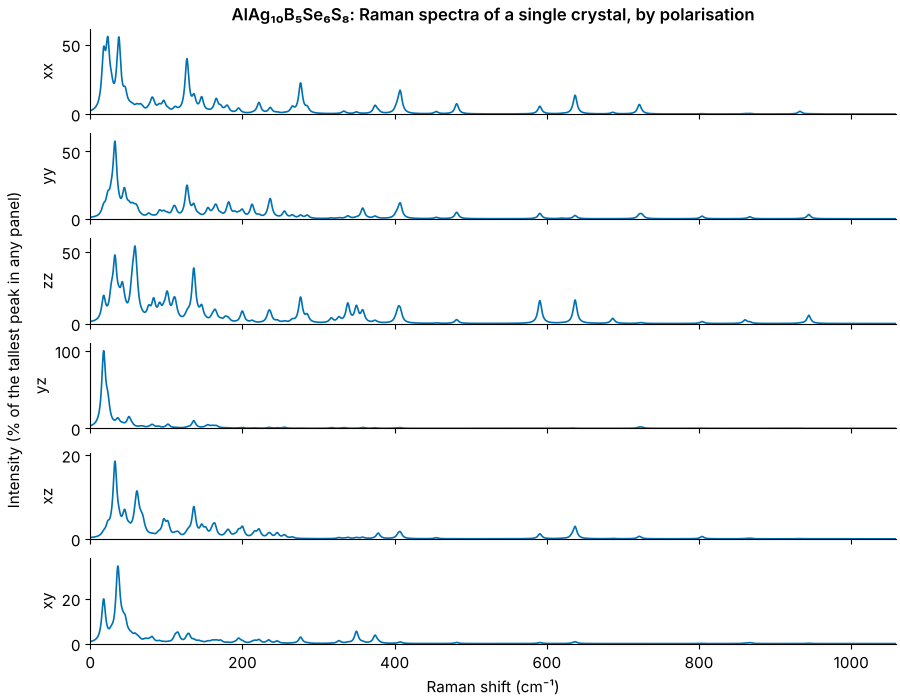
The Raman spectra of a single crystal of ordering F1-1 (P1) at 532 nm and 300 K, with resonance left out. Each panel's two letters are the Cartesian axes along which the incoming and the scattered light are polarised, and each has its own scale. Lines are drawn 6 cm⁻¹ wide.
